# The vibrations of Ga2Ir3Pb3O12

The nominal charges in Ga2Ir3Pb3O12 are Ga +3, Ir +4, Pb +2 and O -2. These are the harmonic vibrations of its low states, in a learned interatomic potential.

## S1, at 0.0 meV/atom

Harmonic phonons, in a supercell of 80 atoms: the mean frequency is 10.33 THz and the highest 22.85 THz.
At Γ, in THz: 0.00 0.00 0.00 2.05 2.29 2.54 2.69 2.96 3.26 3.48 3.66 3.91 4.25 4.40 5.00 5.27 5.58 5.72 5.86 5.94 6.67 6.96 7.14 7.42 7.73 8.25 8.77 9.29 9.42 9.74 10.58 10.93 11.13 11.77 11.81 11.96 12.04 12.20 12.97 13.36 13.52 14.25 14.30 14.79 15.16 15.34 16.13 16.24 16.52 16.66 17.49 17.84 18.17 18.43 18.69 19.09 19.38 20.59 21.54 22.84
At the few wave vectors tested for instability, no mode lies below 0.3i THz.
The zero-point energy is 64.1 meV/atom. The vibrational free energy is 32.7 meV/atom at 300 K and -187.1 at 900 K, with entropies of 2.56 and 5.51 k per atom.

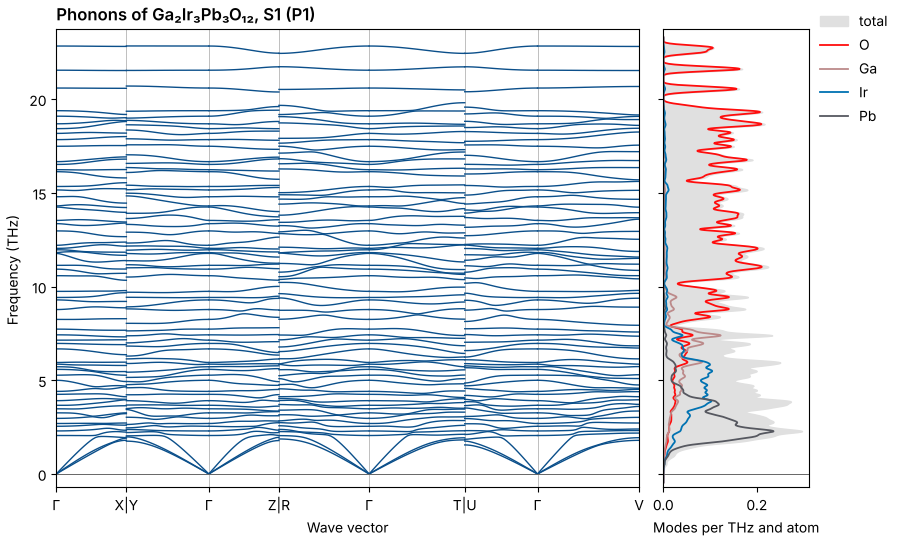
The phonon dispersion of S1, the lowest state, and its density of states by element, from finite displacements in a supercell of 1280 atoms in the learned potential, with no splitting of longitudinal and transverse optical modes at Γ. No branch is imaginary. The top tenth of the frequency range, which ends near 22.8 THz, is 97% O by kinetic energy, and the lowest 15% of the modes are 69% Pb and 19% Ir.

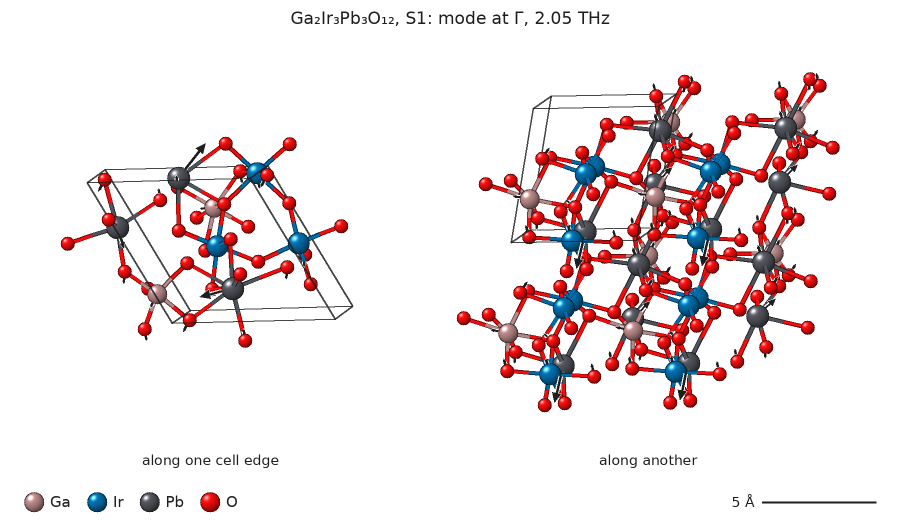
The lowest optical mode at Γ, in S1: 2.05 THz (68 cm⁻¹). By kinetic energy it is 95% Pb. The arrows give the atoms' displacements, much enlarged and seen along two edges of the cell. Those under 15% of the largest are left out.

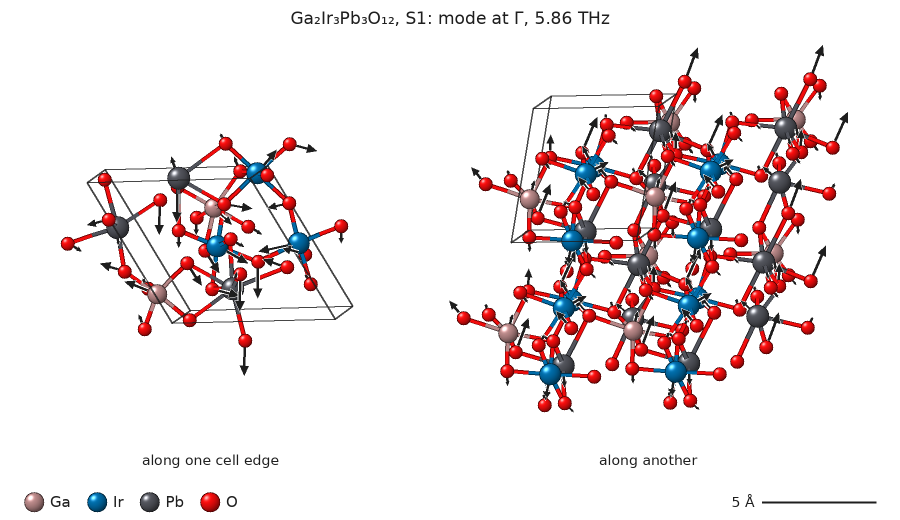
The mode at Γ in which Ir carries most of the motion, in S1: 5.86 THz (195 cm⁻¹). By kinetic energy it is 68% Ir, 11% O and 11% Pb. The arrows give the atoms' displacements, much enlarged and seen along two edges of the cell. Those under 15% of the largest are left out.

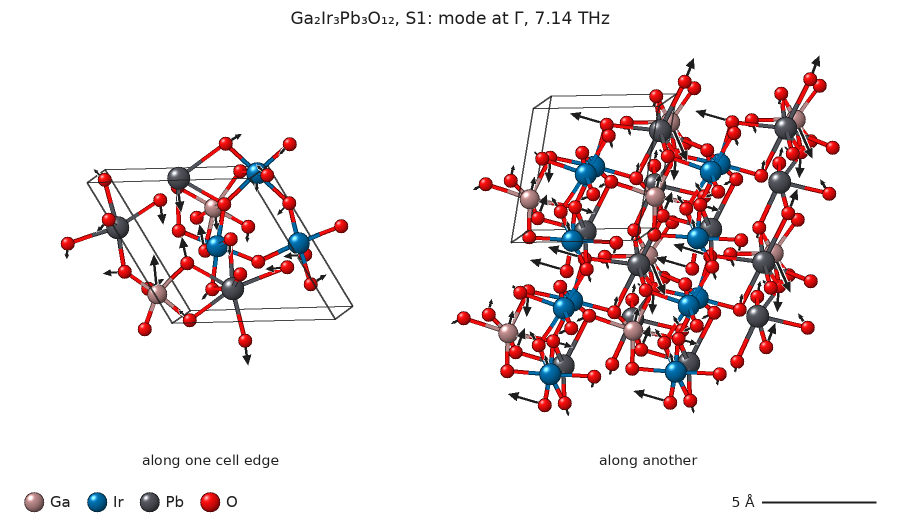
The mode at Γ in which Ga carries most of the motion, in S1: 7.14 THz (238 cm⁻¹). By kinetic energy it is 55% Ga, 26% O and 14% Ir. The arrows give the atoms' displacements, much enlarged and seen along two edges of the cell. Those under 15% of the largest are left out.

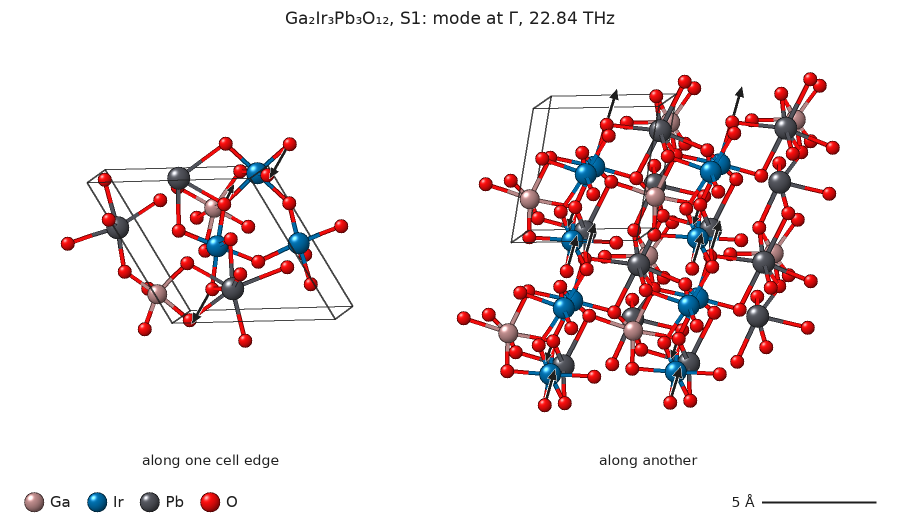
The highest mode at Γ, in S1: 22.84 THz (762 cm⁻¹). By kinetic energy it is 99% O. The arrows give the atoms' displacements, much enlarged and seen along two edges of the cell. Those under 15% of the largest are left out.

## S4, at +6.1 meV/atom

Harmonic phonons, in a supercell of 80 atoms: the mean frequency is 10.29 THz and the highest 22.73 THz.
This small supercell only interpolates most wave vectors, so imaginary modes in it are weak evidence of instability. They came out at q = (0.5, 0, 0), 0.37i THz (its cell is too large to follow).
The zero-point energy is 63.8 meV/atom. The vibrational free energy is 31.3 meV/atom at 300 K and -191.4 at 900 K, with entropies of 2.61 and 5.57 k per atom.

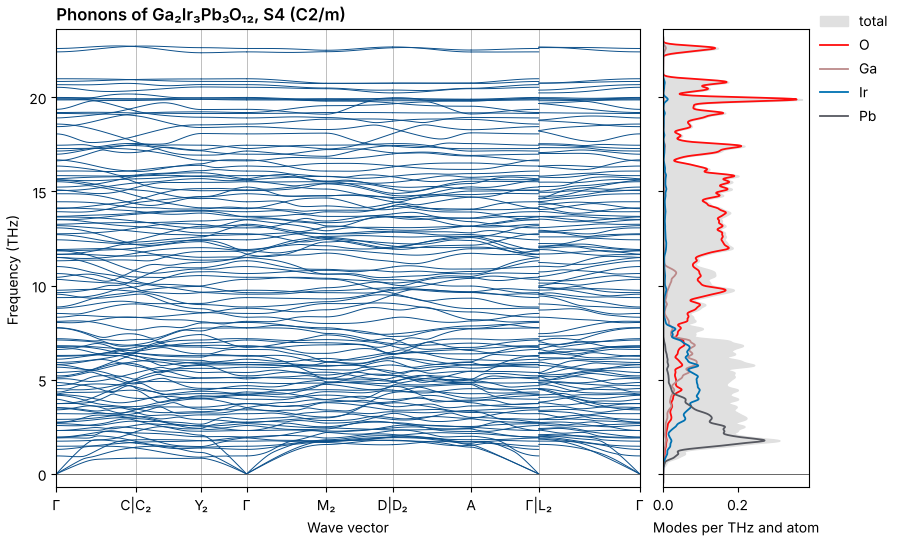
The phonon dispersion of S4, at +6.1 meV/atom, and its density of states by element, from finite displacements in a supercell of 1280 atoms in the learned potential, with no splitting of longitudinal and transverse optical modes at Γ. No branch is imaginary. The search's smaller supercell had given 0.37i THz at q = (0.5, 0, 0), which this one doesn't bear out. The top tenth of the frequency range, which ends near 22.7 THz, is 96% O by kinetic energy, and the lowest 15% of the modes are 75% Pb and 15% Ir.

## S6, at +13.3 meV/atom

Harmonic phonons, in a supercell of 80 atoms: the mean frequency is 10.28 THz and the highest 22.39 THz.
At the few wave vectors tested for instability, no mode lies below 0.3i THz.
The zero-point energy is 63.8 meV/atom. The vibrational free energy is 31.3 meV/atom at 300 K and -191.4 at 900 K, with entropies of 2.61 and 5.57 k per atom.

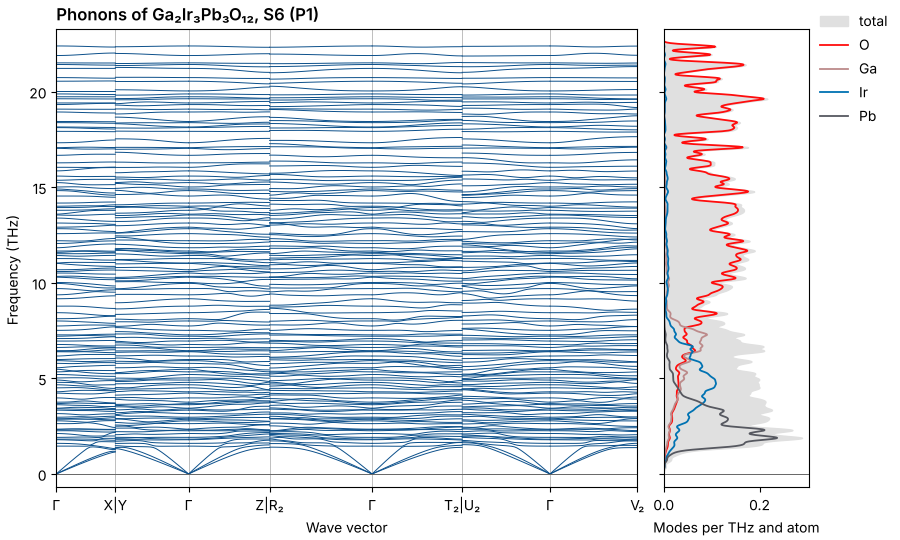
The phonon dispersion of S6, at +13.3 meV/atom, and its density of states by element, from finite displacements in a supercell of 1280 atoms in the learned potential, with no splitting of longitudinal and transverse optical modes at Γ. No branch is imaginary. The top tenth of the frequency range, which ends near 22.4 THz, is 97% O by kinetic energy, and the lowest 15% of the modes are 72% Pb and 16% Ir.
